# Raman spectra of a single crystal: Zr5Se4Xe12N24Cl12, polymorph S41

The nominal charges in Zr5Se4Xe12N24Cl12 are Zr +4, Se +4, Xe +4, N -3 and Cl -1.

The modes are from r²SCAN+rVV10, and the response to a field from r²SCAN, in our DFT code. The modes at 25i cm⁻¹ (A), 22i cm⁻¹ (A), 7i cm⁻¹ (A), 5 cm⁻¹ (A), 9 cm⁻¹ (A), 10 cm⁻¹ (A), 12 cm⁻¹ (A), 14 cm⁻¹ (A), 15 cm⁻¹ (A), 17 cm⁻¹ (A), 17 cm⁻¹ (A), 19 cm⁻¹ (A), 22 cm⁻¹ (A), 23 cm⁻¹ (A) and 24 cm⁻¹ (A) can't be told from zero, as the noise in the force constants is worth up to 46 cm⁻¹ there. Such modes are left out below.

A single crystal shows a mode's Raman tensor entry by entry. With the laser polarised along i and the analyser along j, a line's area goes as the square of the entry ij, summed over a degenerate mode's partners, times (ν₀ − ν)⁴ (n + 1)/ν, as in a powder. The tensors are those calculated for the Raman spectrum, in the Cartesian axes of the relaxed cell, and are printed in its log.

The largest area is that of the mode at 308 cm⁻¹ (A) in the geometry xx, where the squared entry is 40.7375 Å⁴/amu. With that as 100, at 532 nm and 300 K, the areas are:

| cm⁻¹ | Symmetry | xx | yy | zz | yz | xz | xy |
| --- | --- | --- | --- | --- | --- | --- | --- |
| 18.3 | A | 1.0 | 4.4 | 0.2 | 0.3 | 1.0 | 0.2 |
| 19.8 | A | 0.0 | 1.9 | 4.1 | 1.3 | 0.0 | 0.6 |
| 21.0 | A | 2.1 | 6.5 | 1.2 | 0.1 | 0.4 | 0.3 |
| 21.7 | A | 1.5 | 1.0 | 0.8 | 1.4 | 0.0 | 0.0 |
| 23.3 | A | 4.5 | 8.5 | 2.0 | 0.1 | 0.0 | 0.0 |
| 24.9 | A | 0.7 | 3.6 | 0.1 | 0.0 | 1.5 | 1.3 |
| 25.8 | A | 0.0 | 0.0 | 1.2 | 0.5 | 0.1 | 0.0 |
| 26.6 | A | 1.5 | 0.7 | 2.4 | 0.1 | 0.1 | 0.0 |
| 27.7 | A | 1.8 | 9.4 | 2.1 | 2.5 | 0.2 | 0.0 |
| 28.2 | A | 0.8 | 0.0 | 0.5 | 1.0 | 0.1 | 0.2 |
| 29.0 | A | 1.3 | 0.1 | 0.5 | 0.1 | 1.1 | 0.8 |
| 29.8 | A | 1.0 | 0.1 | 0.1 | 0.1 | 0.1 | 0.1 |
| 30.3 | A | 0.8 | 0.4 | 1.7 | 0.9 | 0.3 | 1.3 |
| 30.9 | A | 2.5 | 1.5 | 0.4 | 0.1 | 0.1 | 0.4 |
| 31.7 | A | 4.7 | 0.1 | 0.9 | 7.5 | 0.0 | 0.2 |
| 32.2 | A | 0.0 | 1.2 | 1.0 | 0.3 | 0.7 | 0.6 |
| 33.0 | A | 0.9 | 1.3 | 0.7 | 1.4 | 0.0 | 0.0 |
| 33.6 | A | 0.0 | 1.4 | 0.1 | 1.4 | 0.0 | 0.3 |
| 34.2 | A | 1.5 | 1.6 | 0.6 | 5.6 | 0.0 | 0.1 |
| 35.3 | A | 0.4 | 0.9 | 1.0 | 0.2 | 0.0 | 0.0 |
| 35.8 | A | 0.0 | 0.5 | 0.0 | 0.5 | 0.6 | 0.1 |
| 36.0 | A | 0.0 | 0.9 | 1.4 | 1.2 | 0.3 | 0.3 |
| 36.6 | A | 0.1 | 0.1 | 2.6 | 0.0 | 0.3 | 0.0 |
| 37.7 | A | 0.0 | 2.3 | 0.0 | 3.8 | 0.1 | 0.0 |
| 38.4 | A | 0.8 | 1.1 | 0.3 | 1.9 | 0.0 | 0.0 |
| 39.3 | A | 0.5 | 0.0 | 0.0 | 0.2 | 0.2 | 0.7 |
| 39.9 | A | 0.4 | 2.1 | 0.0 | 0.5 | 0.1 | 0.2 |
| 40.3 | A | 0.3 | 1.3 | 4.6 | 0.3 | 0.0 | 0.2 |
| 41.4 | A | 1.5 | 0.4 | 0.0 | 0.5 | 0.0 | 0.0 |
| 41.6 | A | 0.1 | 0.3 | 0.0 | 0.6 | 0.2 | 0.0 |
| 42.6 | A | 2.9 | 0.0 | 0.1 | 0.2 | 2.2 | 0.6 |
| 42.9 | A | 0.2 | 2.5 | 0.1 | 0.0 | 1.1 | 0.5 |
| 43.7 | A | 1.1 | 0.3 | 0.0 | 0.1 | 0.4 | 0.2 |
| 44.1 | A | 0.7 | 5.1 | 0.4 | 0.0 | 0.0 | 0.1 |
| 44.5 | A | 0.2 | 0.0 | 0.4 | 0.1 | 0.1 | 0.2 |
| 45.3 | A | 0.1 | 0.4 | 0.4 | 1.8 | 0.2 | 0.0 |
| 45.6 | A | 0.3 | 0.9 | 0.1 | 0.5 | 1.6 | 0.4 |
| 46.3 | A | 0.3 | 0.2 | 1.9 | 0.3 | 0.0 | 0.1 |
| 46.7 | A | 0.1 | 5.2 | 4.4 | 0.7 | 0.8 | 0.3 |
| 47.6 | A | 0.0 | 0.0 | 0.8 | 0.5 | 0.0 | 0.0 |
| 47.8 | A | 1.4 | 0.3 | 0.0 | 0.7 | 0.3 | 0.0 |
| 48.9 | A | 0.0 | 0.7 | 0.0 | 0.2 | 0.0 | 0.1 |
| 49.4 | A | 0.0 | 1.3 | 0.2 | 0.2 | 2.3 | 0.0 |
| 49.8 | A | 0.9 | 0.0 | 1.6 | 0.1 | 1.1 | 0.2 |
| 50.0 | A | 0.1 | 0.8 | 0.6 | 0.0 | 0.0 | 0.1 |
| 51.3 | A | 1.3 | 0.8 | 1.4 | 0.0 | 0.8 | 0.0 |
| 51.8 | A | 0.0 | 0.0 | 0.4 | 6.3 | 0.0 | 0.0 |
| 53.1 | A | 0.0 | 3.0 | 0.4 | 0.6 | 0.8 | 0.0 |
| 53.6 | A | 0.9 | 0.6 | 0.2 | 0.6 | 0.6 | 0.1 |
| 54.8 | A | 1.1 | 0.3 | 0.0 | 2.4 | 1.0 | 1.5 |
| 58.2 | A | 2.7 | 0.0 | 2.0 | 0.3 | 0.3 | 0.2 |
| 58.7 | A | 0.0 | 2.8 | 0.9 | 1.1 | 0.7 | 0.4 |
| 59.6 | A | 0.8 | 2.0 | 0.7 | 1.3 | 0.1 | 0.4 |
| 59.8 | A | 3.0 | 2.3 | 1.9 | 0.1 | 0.0 | 0.8 |
| 60.9 | A | 0.0 | 0.3 | 0.1 | 0.2 | 0.0 | 0.3 |
| 61.5 | A | 0.9 | 2.2 | 1.6 | 0.5 | 0.2 | 0.0 |
| 62.4 | A | 1.2 | 0.1 | 0.7 | 0.8 | 1.1 | 0.0 |
| 64.5 | A | 2.8 | 0.1 | 0.4 | 0.6 | 0.1 | 0.1 |
| 65.6 | A | 0.3 | 3.5 | 0.0 | 0.0 | 0.6 | 0.7 |
| 66.5 | A | 2.8 | 0.8 | 0.4 | 0.2 | 0.1 | 0.8 |
| 67.1 | A | 0.0 | 0.6 | 4.8 | 0.4 | 0.3 | 0.2 |
| 67.7 | A | 1.8 | 1.9 | 0.0 | 1.1 | 0.0 | 2.5 |
| 69.2 | A | 0.7 | 0.3 | 0.0 | 0.7 | 0.4 | 0.6 |
| 71.0 | A | 3.7 | 0.9 | 0.1 | 4.1 | 0.0 | 2.0 |
| 71.4 | A | 0.8 | 0.7 | 0.1 | 0.3 | 0.1 | 0.1 |
| 71.6 | A | 1.4 | 1.1 | 0.0 | 0.1 | 0.4 | 0.0 |
| 72.1 | A | 2.8 | 6.1 | 0.1 | 0.0 | 0.5 | 1.2 |
| 73.4 | A | 0.0 | 0.0 | 0.1 | 0.0 | 0.0 | 0.1 |
| 75.4 | A | 0.5 | 0.7 | 1.1 | 0.1 | 0.4 | 0.5 |
| 76.2 | A | 0.3 | 0.6 | 0.7 | 0.6 | 0.7 | 0.0 |
| 76.7 | A | 0.0 | 0.0 | 0.0 | 0.1 | 0.2 | 0.3 |
| 77.9 | A | 1.0 | 14.9 | 0.5 | 0.4 | 0.9 | 0.2 |
| 78.4 | A | 0.2 | 2.3 | 3.3 | 1.4 | 0.0 | 1.9 |
| 79.0 | A | 0.1 | 2.5 | 2.4 | 0.5 | 0.2 | 0.0 |
| 79.4 | A | 3.4 | 3.1 | 0.4 | 0.1 | 0.1 | 0.0 |
| 82.0 | A | 1.2 | 11.8 | 0.5 | 0.9 | 0.0 | 0.0 |
| 83.4 | A | 0.3 | 1.3 | 0.2 | 0.0 | 0.4 | 3.2 |
| 84.9 | A | 4.1 | 1.0 | 3.4 | 1.2 | 0.0 | 0.1 |
| 86.2 | A | 0.3 | 0.7 | 0.8 | 0.0 | 0.0 | 0.0 |
| 86.7 | A | 0.5 | 1.5 | 0.3 | 0.0 | 0.3 | 0.1 |
| 88.1 | A | 3.3 | 0.7 | 4.0 | 0.1 | 0.2 | 0.0 |
| 88.7 | A | 1.0 | 1.2 | 1.7 | 0.0 | 0.4 | 0.1 |
| 89.1 | A | 0.4 | 0.4 | 0.3 | 0.1 | 0.4 | 0.0 |
| 90.9 | A | 1.2 | 0.5 | 0.0 | 0.0 | 0.1 | 0.0 |
| 91.4 | A | 0.8 | 8.2 | 1.1 | 0.5 | 0.0 | 1.3 |
| 92.0 | A | 0.9 | 6.9 | 0.1 | 0.0 | 0.1 | 0.1 |
| 94.8 | A | 0.2 | 0.1 | 0.6 | 0.0 | 0.0 | 4.1 |
| 96.3 | A | 0.0 | 0.5 | 0.4 | 0.1 | 0.0 | 0.1 |
| 97.1 | A | 0.4 | 0.2 | 5.0 | 0.2 | 1.4 | 0.0 |
| 98.2 | A | 3.1 | 0.2 | 1.1 | 0.0 | 0.0 | 0.6 |
| 103.0 | A | 0.6 | 8.2 | 4.8 | 0.1 | 0.7 | 0.3 |
| 104.9 | A | 0.1 | 0.3 | 0.1 | 0.3 | 0.0 | 0.2 |
| 105.8 | A | 0.6 | 0.8 | 0.2 | 0.1 | 0.2 | 0.1 |
| 109.9 | A | 1.0 | 0.3 | 0.2 | 0.1 | 0.1 | 0.0 |
| 112.2 | A | 0.0 | 2.6 | 2.1 | 1.2 | 0.1 | 1.5 |
| 114.1 | A | 0.0 | 0.1 | 0.1 | 0.0 | 0.0 | 0.1 |
| 116.9 | A | 1.3 | 1.0 | 2.3 | 0.6 | 0.0 | 1.1 |
| 118.6 | A | 1.6 | 0.8 | 0.4 | 0.0 | 1.0 | 2.8 |
| 120.1 | A | 0.4 | 3.4 | 0.6 | 0.2 | 1.4 | 3.9 |
| 121.5 | A | 0.1 | 1.0 | 0.4 | 0.1 | 0.7 | 2.0 |
| 122.8 | A | 0.3 | 0.5 | 1.0 | 0.1 | 0.1 | 0.2 |
| 129.6 | A | 0.0 | 0.0 | 0.0 | 0.0 | 0.0 | 0.0 |
| 131.1 | A | 0.2 | 1.2 | 0.6 | 0.3 | 0.4 | 0.6 |
| 135.1 | A | 0.1 | 0.3 | 4.0 | 0.0 | 0.2 | 0.0 |
| 135.6 | A | 0.0 | 0.1 | 1.7 | 0.2 | 0.2 | 0.0 |
| 140.7 | A | 0.0 | 0.0 | 0.1 | 0.0 | 0.0 | 0.0 |
| 144.4 | A | 7.3 | 0.2 | 2.5 | 0.2 | 0.0 | 2.3 |
| 146.5 | A | 0.7 | 3.0 | 0.1 | 0.2 | 0.0 | 0.1 |
| 147.2 | A | 0.6 | 4.2 | 0.9 | 0.0 | 0.0 | 0.2 |
| 148.6 | A | 1.8 | 5.0 | 3.0 | 0.0 | 0.0 | 0.8 |
| 153.1 | A | 17.7 | 0.0 | 0.6 | 0.0 | 0.0 | 0.1 |
| 153.6 | A | 11.1 | 0.0 | 0.3 | 0.0 | 0.1 | 0.0 |
| 169.1 | A | 0.0 | 0.0 | 0.0 | 0.0 | 0.0 | 0.0 |
| 178.7 | A | 3.3 | 0.1 | 1.2 | 0.8 | 0.0 | 3.0 |
| 179.7 | A | 0.1 | 0.0 | 0.1 | 0.0 | 0.0 | 0.0 |
| 187.5 | A | 0.1 | 0.0 | 0.1 | 0.0 | 0.0 | 0.0 |
| 187.9 | A | 0.6 | 1.2 | 7.3 | 0.1 | 0.6 | 0.0 |
| 191.6 | A | 1.1 | 0.0 | 0.4 | 0.0 | 0.0 | 0.0 |
| 197.5 | A | 0.0 | 0.0 | 0.0 | 0.0 | 0.0 | 0.0 |
| 199.3 | A | 2.4 | 0.6 | 0.4 | 0.0 | 1.0 | 2.3 |
| 205.4 | A | 0.0 | 0.0 | 0.0 | 0.0 | 0.0 | 0.0 |
| 209.9 | A | 0.0 | 0.0 | 0.0 | 0.0 | 0.0 | 0.0 |
| 218.9 | A | 0.4 | 0.0 | 0.5 | 0.0 | 0.6 | 0.3 |
| 220.6 | A | 0.5 | 0.4 | 3.2 | 0.5 | 1.3 | 0.6 |
| 225.8 | A | 0.4 | 2.4 | 0.5 | 1.4 | 0.0 | 0.3 |
| 244.1 | A | 15.7 | 8.3 | 3.8 | 0.0 | 0.1 | 2.2 |
| 267.9 | A | 0.0 | 0.0 | 0.0 | 0.0 | 0.0 | 0.0 |
| 273.1 | A | 2.7 | 0.2 | 0.4 | 0.0 | 0.0 | 0.0 |
| 273.7 | A | 14.8 | 1.9 | 2.7 | 0.1 | 0.0 | 0.3 |
| 277.7 | A | 0.6 | 1.2 | 4.6 | 0.0 | 1.1 | 0.6 |
| 289.1 | A | 0.0 | 0.0 | 0.0 | 0.0 | 0.0 | 0.0 |
| 303.0 | A | 0.4 | 0.0 | 0.0 | 0.0 | 0.0 | 0.0 |
| 308.3 | A | 100.0 | 2.8 | 0.7 | 0.6 | 0.1 | 0.1 |
| 322.7 | A | 30.4 | 0.6 | 1.8 | 0.0 | 0.3 | 1.1 |
| 326.4 | A | 0.6 | 0.0 | 0.0 | 0.0 | 0.0 | 0.0 |
| 370.2 | A | 0.6 | 4.3 | 0.6 | 0.5 | 0.2 | 1.1 |
| 372.4 | A | 0.2 | 1.9 | 0.3 | 0.1 | 0.0 | 0.1 |
| 379.1 | A | 2.4 | 13.4 | 1.9 | 0.0 | 0.3 | 0.2 |
| 380.7 | A | 2.0 | 2.3 | 0.8 | 0.2 | 0.3 | 0.1 |
| 383.4 | A | 0.0 | 24.4 | 1.0 | 1.3 | 0.1 | 0.2 |
| 390.7 | A | 0.0 | 1.8 | 0.1 | 0.1 | 0.0 | 0.0 |
| 2403.1 | A | 0.6 | 0.4 | 1.3 | 0.1 | 0.0 | 0.0 |
| 2404.1 | A | 0.3 | 0.5 | 0.4 | 0.0 | 0.0 | 0.0 |
| 2404.8 | A | 0.3 | 0.6 | 0.8 | 0.0 | 0.0 | 0.0 |
| 2405.2 | A | 0.3 | 0.1 | 0.9 | 0.1 | 0.0 | 0.0 |
| 2405.8 | A | 0.5 | 1.1 | 0.6 | 0.0 | 0.0 | 0.0 |
| 2406.0 | A | 0.2 | 0.2 | 0.0 | 0.1 | 0.0 | 0.1 |
| 2406.6 | A | 0.2 | 1.0 | 0.3 | 0.0 | 0.0 | 0.0 |
| 2406.9 | A | 0.4 | 0.5 | 0.2 | 0.0 | 0.0 | 0.0 |
| 2407.5 | A | 0.2 | 0.4 | 0.1 | 0.0 | 0.0 | 0.0 |
| 2409.1 | A | 8.9 | 1.3 | 0.8 | 0.2 | 0.3 | 0.5 |
| 2409.2 | A | 0.1 | 0.0 | 0.0 | 0.1 | 0.1 | 0.0 |
| 2411.8 | A | 6.8 | 1.1 | 0.6 | 0.3 | 0.4 | 0.4 |

The polar modes' values are for transverse waves, and a geometry that makes a longitudinal or an oblique wave would shift them.

The Raman tensors are static ones, which hold for a laser well below the crystal's electronic transitions. On its k-mesh, r²SCAN+rVV10 gives 2.17 eV for both the gap and the smallest direct gap. The r²SCAN run for the field gives a gap of 2.13 eV on its own mesh. The laser's 2.33 eV is above every gap calculated here, so the crystal is likely to absorb the light and scatter it resonantly.

These gaps are only a guide to where absorption starts, since semilocal functionals tend to make gaps too small, a k-mesh can miss the band edges, and excitons are left out. The modes' frequencies and symmetries don't depend on the laser, but the strengths are those of scattering far from resonance, and a spectrum measured with this laser may have different ones.

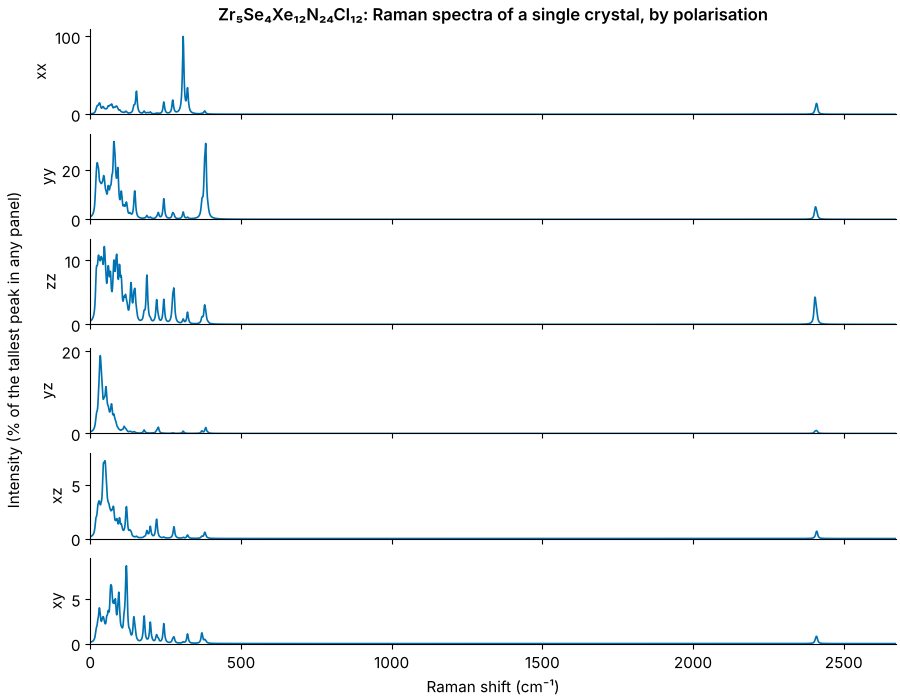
The Raman spectra of a single crystal of polymorph S41 of Zr5Se4Xe12N24Cl12 at 532 nm and 300 K, with resonance left out. Each panel's two letters are the Cartesian axes along which the incoming and the scattered light are polarised, and each has its own scale. Lines are drawn 6 cm⁻¹ wide.
